# The electronic structure of KRbAgSn3F9, state by state (part 1 of 3)

The nominal charges in KRbAgSn3F9 are K +1, Rb +1, Ag +1, Sn +2 and F -1. A search with a learned interatomic potential found its low states, of which a few were chosen to stand for the rest. The states were relaxed in DFT (VASP 6.6.1, r²SCAN+rVV10, PAW, a cutoff of 600 eV, no spin-orbit coupling and no U), keeping their symmetry. They were picked by the potential's energies, as the lowest states of the close polymorphs and of some unlike ones, with samples of the orderings, so some low states are left out. The relaxations used a coarser k-mesh than the final energies and bands. A structure is given by its space group, its conventional cell in Å and degrees, and one atom of each site, with its Wyckoff position and fractional coordinates. Wave vectors and meshes refer to the primitive cell that was calculated, which isn't always the one printed. An atom's neighbours are those within 1.2 times the distance of its nearest, with each distance scaled by the two atoms' covalent radii, and any within the sum of those radii.

F1-1, one ordering of polymorph F1, has 30 atoms in the cell that was calculated.
Its relaxation, from the learned potential's structure, with the volume in Å³/atom, the pressure in GPa, the largest force in eV/Å and the energy in meV/atom above the last step's:
18.277 +1.02 0.564 +1.91
18.645 +0.35 0.549 +2.56
18.352 -0.09 0.054 +0.25
18.309 -0.21 0.151 +0.52
18.293 +0.02 0.023 0.00
Relaxed:
P1; a 7.438, b 7.440, c 11.196, α 71.9, β 84.2, γ 68.7
K 0.650 0.053 0.216
K 0.156 0.959 0.401
Rb 0.146 0.557 0.196
Rb 0.659 0.460 0.407
Ag 0.190 0.228 0.806
Ag 0.538 0.875 0.804
Sn 0.214 0.779 0.799
Sn 0.655 0.621 0.041
Sn 0.159 0.395 0.559
Sn 0.638 0.195 0.810
Sn 0.135 0.131 0.051
Sn 0.673 0.872 0.567
F 0.390 0.458 0.831
F 0.893 0.648 0.497
F 0.112 0.752 0.650
F 0.062 0.310 0.434
F 0.261 0.580 0.425
F 0.740 0.711 0.171
F 0.914 0.368 0.112
F 0.066 0.656 0.936
F 0.545 0.437 0.173
F 0.942 0.038 0.778
F 0.433 0.183 0.520
F 0.690 0.410 0.671
F 0.523 0.849 0.437
F 0.789 0.048 0.434
F 0.283 0.159 0.180
F 0.365 0.835 0.088
F 0.738 0.224 0.960
F 0.016 0.964 0.185
K has 7 F at 2.57–2.86 Å; Rb has 9 F at 2.77–3.02 Å; Ag has 0 or 2 F at 2.73–2.79 Å; Sn has 4 F at 1.98–2.29 Å; Ag–Sn contacts of 2.64 Å.
By those neighbours, the K polyhedra share edges with one another and form chains; the Rb polyhedra share edges with one another and form chains; no two Ag share an anion; the Sn polyhedra share corners with one another and form chains. All the bonds between cations and anions together form isolated groups and a three-dimensional network.

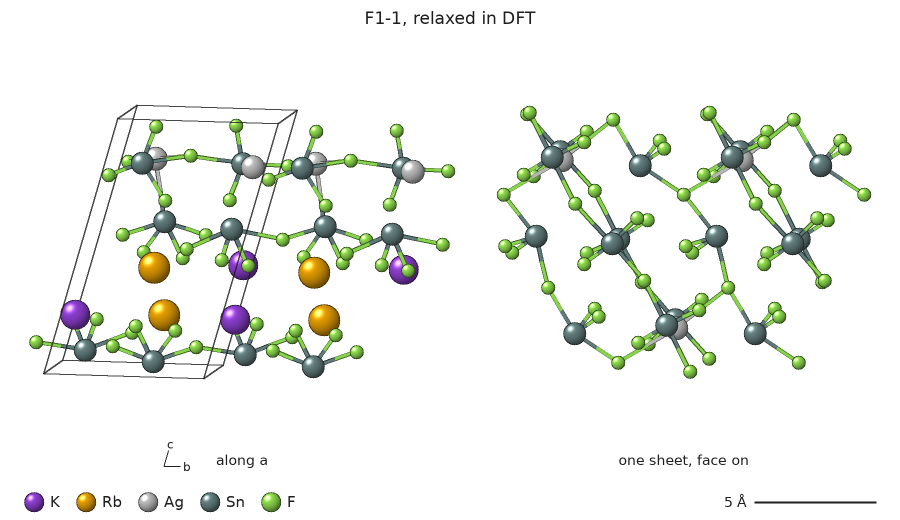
F1-1, relaxed in DFT, seen along a (left) and as one sheet, face on (right), with its conventional cell outlined. The bonds of K and Rb are left out.

Volume 18.29 Å³/atom. Energy 0.0 meV/atom above DFT's lowest, where the learned potential had 0.0 above its own lowest of these.
On the final k-mesh, 4×4×2, the largest force is 0.026 eV/Å.
The gap is 2.62 eV, and the smallest direct one 2.82 eV.
The valence top lies at k = (-0.250, 0.250, 0.500) in the calculated cell's axes, and is, by the weights at the k-mesh's own edge, 29% Sn s, 27% Ag d, 27% F p and 12% Sn p. Its inverse masses along x, y and z are 0.48, 0.66 and 0.05 per electron mass.
The conduction bottom lies at Γ, and is, by the weights at the k-mesh's own edge, 33% Sn s, 22% F p, 15% Ag s, 8% Sn p and 7% F s. Its inverse masses along x, y and z are 1.84, 1.84 and 0.42 per electron mass.
The relaxation and the bands in r²SCAN+rVV10 took 7565 s on 16 CPU cores (AMD EPYC).
In our DFT code, on that code's own k-mesh, r²SCAN without rVV10 gives a gap of 2.69 eV and the hybrid with 33.3% exact exchange 4.83 eV. That share is 1/ε∞, with ε∞ = 3.00 from r²SCAN's linear response for this state. Adding the shift gives 4.75 eV.
The bands nearest the valence top, in eV from it:
Γ: -2.99 -2.93 -2.54 -1.43 -0.98 -0.76 -0.61 -0.21 2.62 3.55 3.76 4.18 4.31 4.60 4.67 5.28
X: -2.97 -2.93 -2.53 -1.58 -0.98 -0.76 -0.61 -0.14 2.67 3.55 3.95 4.15 4.31 4.60 4.66 5.27
Y: -2.92 -2.86 -2.41 -1.62 -1.27 -0.88 -0.80 -0.05 3.04 3.53 4.04 4.25 4.30 4.54 4.83 5.20
Z: -2.93 -2.87 -2.40 -1.62 -1.29 -0.90 -0.80 -0.04 3.05 3.60 4.07 4.21 4.31 4.58 4.81 5.21
R_2: -2.92 -2.92 -2.17 -1.72 -1.37 -1.06 -0.73 -0.27 3.46 3.65 3.82 4.00 4.20 4.39 4.72 5.41
T_2: -2.92 -2.92 -2.17 -1.72 -1.37 -1.06 -0.73 -0.28 3.49 3.64 3.86 3.92 4.20 4.40 4.75 5.41
U_2: -2.93 -2.86 -2.40 -1.61 -1.30 -0.90 -0.80 -0.04 3.04 3.58 4.06 4.25 4.31 4.58 4.80 5.22
V_2: -2.92 -2.86 -2.41 -1.60 -1.31 -0.92 -0.80 -0.04 3.07 3.62 4.02 4.24 4.32 4.64 4.84 5.17
0.2 of the way from Γ to X: -2.99 -2.93 -2.54 -1.44 -0.98 -0.76 -0.61 -0.20 2.62 3.55 3.78 4.18 4.31 4.60 4.67 5.28
0.4 of the way from Γ to X: -2.98 -2.93 -2.54 -1.48 -0.98 -0.76 -0.61 -0.18 2.64 3.55 3.82 4.17 4.31 4.60 4.67 5.28
0.6 of the way from Γ to X: -2.98 -2.93 -2.53 -1.53 -0.98 -0.76 -0.61 -0.17 2.65 3.55 3.87 4.17 4.31 4.60 4.66 5.27
0.8 of the way from Γ to X: -2.98 -2.93 -2.53 -1.57 -0.98 -0.76 -0.61 -0.15 2.67 3.55 3.93 4.16 4.31 4.60 4.66 5.27
0.2 of the way from Y to Γ: -2.92 -2.86 -2.44 -1.53 -1.29 -0.87 -0.79 -0.06 3.00 3.61 4.01 4.20 4.30 4.44 4.85 5.19
0.4 of the way from Y to Γ: -2.92 -2.89 -2.50 -1.35 -1.32 -0.84 -0.77 -0.10 2.90 3.77 3.84 4.14 4.23 4.38 4.83 5.19
0.6 of the way from Y to Γ: -2.94 -2.93 -2.53 -1.38 -1.14 -0.80 -0.72 -0.15 2.79 3.65 3.84 4.13 4.23 4.45 4.77 5.22
0.8 of the way from Y to Γ: -2.98 -2.93 -2.54 -1.41 -1.02 -0.77 -0.65 -0.19 2.67 3.57 3.79 4.17 4.28 4.55 4.70 5.26
0.2 of the way from Γ to Z: -2.98 -2.93 -2.54 -1.42 -1.02 -0.77 -0.65 -0.19 2.67 3.57 3.79 4.18 4.27 4.55 4.70 5.26
0.4 of the way from Γ to Z: -2.94 -2.92 -2.53 -1.39 -1.14 -0.81 -0.72 -0.14 2.79 3.65 3.86 4.15 4.22 4.45 4.77 5.23
0.6 of the way from Γ to Z: -2.93 -2.89 -2.49 -1.36 -1.32 -0.85 -0.77 -0.09 2.91 3.81 3.85 4.16 4.24 4.38 4.83 5.19
0.8 of the way from Γ to Z: -2.92 -2.87 -2.43 -1.53 -1.31 -0.88 -0.79 -0.06 3.00 3.67 4.04 4.17 4.30 4.46 4.83 5.20
0.2 of the way from R_2 to Γ: -2.92 -2.92 -2.29 -1.58 -1.37 -1.02 -0.73 -0.27 3.37 3.69 3.81 4.01 4.22 4.32 4.74 5.39
0.4 of the way from R_2 to Γ: -2.93 -2.92 -2.46 -1.40 -1.33 -0.91 -0.74 -0.25 3.15 3.77 3.79 4.04 4.13 4.30 4.75 5.35
0.6 of the way from R_2 to Γ: -2.96 -2.93 -2.53 -1.41 -1.16 -0.77 -0.75 -0.23 2.89 3.70 3.88 3.95 4.24 4.38 4.72 5.32
0.8 of the way from R_2 to Γ: -2.98 -2.93 -2.54 -1.42 -1.03 -0.76 -0.66 -0.21 2.69 3.60 3.79 4.10 4.31 4.51 4.68 5.29
0.2 of the way from Γ to T_2: -2.98 -2.93 -2.54 -1.42 -1.03 -0.76 -0.66 -0.21 2.69 3.60 3.79 4.10 4.31 4.51 4.69 5.29
0.4 of the way from Γ to T_2: -2.96 -2.93 -2.53 -1.41 -1.16 -0.77 -0.75 -0.23 2.89 3.70 3.89 3.96 4.23 4.37 4.73 5.31
0.6 of the way from Γ to T_2: -2.93 -2.92 -2.46 -1.41 -1.33 -0.91 -0.74 -0.25 3.15 3.77 3.83 4.04 4.10 4.29 4.76 5.34
0.8 of the way from Γ to T_2: -2.92 -2.91 -2.29 -1.58 -1.38 -1.02 -0.73 -0.27 3.39 3.69 3.86 3.93 4.22 4.32 4.76 5.38
0.2 of the way from U_2 to Γ: -2.92 -2.87 -2.43 -1.53 -1.31 -0.89 -0.79 -0.05 3.00 3.66 4.03 4.19 4.30 4.48 4.83 5.21
0.4 of the way from U_2 to Γ: -2.93 -2.89 -2.49 -1.36 -1.32 -0.85 -0.77 -0.09 2.91 3.80 3.85 4.14 4.25 4.41 4.82 5.21
0.6 of the way from U_2 to Γ: -2.94 -2.92 -2.53 -1.39 -1.14 -0.81 -0.72 -0.14 2.79 3.65 3.85 4.13 4.23 4.47 4.77 5.23
0.8 of the way from U_2 to Γ: -2.98 -2.93 -2.54 -1.42 -1.02 -0.77 -0.65 -0.19 2.67 3.57 3.79 4.17 4.27 4.56 4.70 5.27
0.2 of the way from Γ to V_2: -2.98 -2.93 -2.54 -1.43 -1.02 -0.77 -0.65 -0.18 2.68 3.57 3.80 4.17 4.27 4.55 4.70 5.26
0.4 of the way from Γ to V_2: -2.93 -2.92 -2.53 -1.42 -1.14 -0.81 -0.72 -0.13 2.81 3.65 3.87 4.13 4.24 4.46 4.77 5.21
0.6 of the way from Γ to V_2: -2.92 -2.88 -2.49 -1.40 -1.32 -0.85 -0.77 -0.08 2.94 3.80 3.85 4.16 4.26 4.41 4.83 5.16
0.8 of the way from Γ to V_2: -2.92 -2.87 -2.44 -1.52 -1.34 -0.90 -0.79 -0.05 3.03 3.68 4.01 4.18 4.31 4.52 4.86 5.15
The density of states per eV and atom, smeared by 0.1 eV, against the energy in eV from the valence top. An orbital's share counts only what lies in the atoms' spheres. Energies with no states are left out. Columns: total, F p, K d, Rb d, Ag d, Sn s, Sn p.
-8.0: 0.42 0.18 0.00 0.00 0.00 0.09 0.00
-7.8: 0.36 0.15 0.00 0.00 0.00 0.08 0.01
-7.6: 0.17 0.08 0.00 0.00 0.00 0.03 0.00
-7.4: 0.17 0.07 0.00 0.00 0.00 0.03 0.00
-7.2: 0.30 0.13 0.00 0.00 0.00 0.06 0.01
-7.0: 0.19 0.09 0.00 0.00 0.00 0.04 0.00
-6.8: 0.16 0.07 0.00 0.00 0.00 0.04 0.00
-6.6: 0.07 0.03 0.00 0.00 0.00 0.01 0.00
-6.4: 0.02 0.01 0.00 0.00 0.00 0.00 0.00
-6.2: 0.08 0.05 0.00 0.00 0.00 0.00 0.01
-6.0: 0.14 0.09 0.00 0.00 0.00 0.00 0.02
-5.8: 0.18 0.11 0.00 0.00 0.00 0.00 0.02
-5.6: 0.31 0.19 0.00 0.00 0.00 0.01 0.03
-5.4: 0.40 0.25 0.00 0.00 0.01 0.00 0.03
-5.2: 0.81 0.51 0.00 0.00 0.02 0.00 0.07
-5.0: 1.09 0.71 0.00 0.00 0.04 0.00 0.08
-4.8: 1.11 0.74 0.00 0.00 0.03 0.00 0.07
-4.6: 1.06 0.69 0.00 0.00 0.06 0.01 0.04
-4.4: 1.32 0.88 0.00 0.00 0.09 0.01 0.04
-4.2: 1.34 0.89 0.00 0.00 0.12 0.00 0.03
-4.0: 1.95 1.20 0.00 0.00 0.31 0.00 0.02
-3.8: 2.49 1.49 0.00 0.00 0.48 0.00 0.02
-3.6: 2.68 1.84 0.00 0.00 0.31 0.00 0.01
-3.4: 1.74 1.29 0.00 0.00 0.12 0.00 0.01
-3.2: 1.35 0.79 0.00 0.00 0.35 0.00 0.00
-3.0: 0.95 0.45 0.00 0.00 0.34 0.00 0.00
-2.8: 0.31 0.10 0.00 0.00 0.15 0.00 0.00
-2.6: 0.10 0.02 0.00 0.00 0.06 0.00 0.00
-2.4: 0.18 0.04 0.00 0.00 0.09 0.00 0.01
-2.2: 0.05 0.01 0.00 0.00 0.02 0.00 0.00
-1.8: 0.02 0.01 0.00 0.00 0.00 0.00 0.00
-1.6: 0.14 0.04 0.00 0.00 0.02 0.02 0.01
-1.4: 0.27 0.09 0.00 0.00 0.02 0.04 0.03
-1.2: 0.27 0.07 0.00 0.00 0.03 0.03 0.02
-1.0: 0.19 0.05 0.00 0.00 0.03 0.02 0.02
-0.8: 0.36 0.10 0.00 0.00 0.05 0.05 0.04
-0.6: 0.08 0.02 0.00 0.00 0.01 0.01 0.01
-0.4: 0.02 0.00 0.00 0.00 0.00 0.00 0.00
-0.2: 0.16 0.03 0.00 0.00 0.03 0.03 0.01
0.0: 0.14 0.03 0.00 0.00 0.03 0.03 0.01
0.2: 0.01 0.00 0.00 0.00 0.00 0.00 0.00
2.6: 0.02 0.00 0.00 0.00 0.00 0.00 0.00
2.8: 0.06 0.01 0.00 0.00 0.00 0.01 0.00
3.0: 0.10 0.01 0.00 0.00 0.00 0.01 0.01
3.2: 0.10 0.01 0.00 0.00 0.00 0.02 0.01
3.4: 0.07 0.01 0.00 0.00 0.00 0.01 0.01
3.6: 0.17 0.02 0.00 0.00 0.00 0.01 0.02
3.8: 0.34 0.04 0.00 0.00 0.01 0.03 0.05
4.0: 0.37 0.04 0.00 0.00 0.01 0.03 0.06
4.2: 0.40 0.05 0.00 0.00 0.01 0.02 0.07
4.4: 0.27 0.04 0.00 0.00 0.01 0.02 0.04
4.6: 0.16 0.02 0.00 0.00 0.00 0.01 0.03
4.8: 0.25 0.03 0.00 0.00 0.00 0.02 0.06
5.0: 0.06 0.01 0.00 0.00 0.00 0.00 0.02
5.2: 0.19 0.02 0.00 0.00 0.01 0.00 0.05
5.4: 0.21 0.02 0.00 0.00 0.01 0.00 0.05
5.6: 0.11 0.01 0.00 0.00 0.00 0.00 0.03
5.8: 0.18 0.02 0.00 0.00 0.00 0.01 0.05
6.0: 0.27 0.03 0.00 0.00 0.00 0.01 0.07
6.2: 0.33 0.03 0.00 0.00 0.00 0.01 0.10
6.4: 0.30 0.03 0.00 0.00 0.00 0.01 0.10
6.6: 0.37 0.03 0.00 0.00 0.00 0.01 0.12
6.8: 0.34 0.04 0.00 0.00 0.00 0.01 0.11
7.0: 0.36 0.04 0.00 0.00 0.00 0.01 0.11
7.2: 0.26 0.03 0.00 0.00 0.00 0.01 0.07
7.4: 0.24 0.03 0.00 0.00 0.00 0.01 0.07
7.6: 0.24 0.03 0.00 0.01 0.00 0.01 0.06
7.8: 0.34 0.03 0.01 0.02 0.00 0.01 0.06
8.0: 0.55 0.05 0.03 0.05 0.00 0.01 0.05
8.2: 0.50 0.05 0.03 0.04 0.00 0.01 0.05
8.4: 0.38 0.04 0.02 0.02 0.00 0.01 0.04
8.6: 0.22 0.02 0.01 0.01 0.00 0.01 0.02
8.8: 0.29 0.02 0.02 0.01 0.00 0.01 0.03
9.0: 0.35 0.03 0.02 0.02 0.00 0.01 0.05
9.2: 0.40 0.03 0.03 0.03 0.00 0.01 0.06
9.4: 0.51 0.03 0.05 0.05 0.00 0.01 0.05
9.6: 0.57 0.03 0.07 0.06 0.00 0.01 0.06
9.8: 0.59 0.04 0.09 0.07 0.00 0.01 0.05
10.0: 0.57 0.04 0.10 0.06 0.00 0.01 0.05
10.2: 0.60 0.03 0.10 0.07 0.00 0.01 0.05
10.4: 0.59 0.03 0.10 0.08 0.00 0.01 0.05
10.6: 0.59 0.03 0.10 0.08 0.00 0.01 0.04
10.8: 0.50 0.03 0.08 0.07 0.00 0.00 0.04
11.0: 0.50 0.03 0.09 0.08 0.00 0.00 0.03
11.2: 0.61 0.04 0.11 0.10 0.00 0.00 0.03
11.4: 0.58 0.04 0.10 0.10 0.00 0.00 0.04
11.6: 0.55 0.03 0.09 0.09 0.00 0.00 0.04
11.8: 0.58 0.03 0.12 0.08 0.00 0.00 0.05
12.0: 0.64 0.04 0.14 0.08 0.00 0.00 0.05
12.2: 0.56 0.03 0.13 0.07 0.00 0.00 0.04
12.4: 0.49 0.03 0.11 0.06 0.00 0.00 0.03
12.6: 0.52 0.03 0.10 0.05 0.00 0.00 0.04
12.8: 0.58 0.03 0.10 0.06 0.00 0.00 0.05
13.0: 0.46 0.03 0.06 0.04 0.00 0.00 0.04
13.2: 0.55 0.03 0.05 0.03 0.00 0.00 0.05
13.4: 0.56 0.03 0.04 0.03 0.00 0.00 0.05
13.6: 0.42 0.02 0.03 0.02 0.00 0.00 0.04

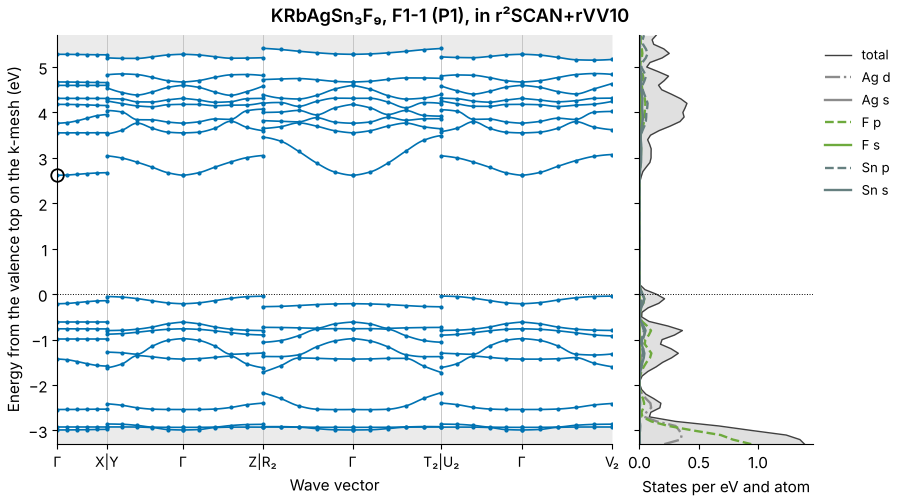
Bands and density of states of F1-1, in its cell of 30 atoms. The gap is 2.62 eV and indirect. The valence top lies at k = (-0.25, 0.25, 0.50) in the calculated cell's axes with most weight on Sn s, and the conduction bottom at Γ with most on Sn s. Dots are calculated levels and lines join them in order of energy; only 16 bands round the valence top were kept, and any others lie in the grey areas. A ring marks the conduction bottom.

F1-3, an ordering of polymorph F1, has 30 atoms in the cell that was calculated.
Its relaxation, from the learned potential's structure, with the volume in Å³/atom, the pressure in GPa, the largest force in eV/Å and the energy in meV/atom above the last step's:
18.284 +1.01 0.562 +1.96
18.652 +0.40 0.554 +2.60
18.276 +0.06 0.080 +0.21
18.294 -0.23 0.168 +0.59
18.253 +0.06 0.025 0.00
Relaxed:
P1; a 7.431, b 7.440, c 11.240, α 70.7, β 83.1, γ 69.0
K 0.850 0.236 0.205
K 0.847 0.637 0.403
Rb 0.344 0.134 0.404
Rb 0.346 0.731 0.206
Ag 0.844 0.985 0.804
Ag 0.475 0.324 0.804
Sn 0.791 0.432 0.804
Sn 0.333 0.327 0.040
Sn 0.848 0.051 0.557
Sn 0.372 0.004 0.804
Sn 0.853 0.805 0.051
Sn 0.330 0.566 0.569
F 0.617 0.723 0.825
F 0.109 0.853 0.494
F 0.896 0.600 0.656
F 0.942 0.256 0.426
F 0.741 0.996 0.424
F 0.217 0.142 0.172
F 0.111 0.541 0.114
F 0.926 0.419 0.951
F 0.483 0.351 0.168
F 0.063 0.199 0.784
F 0.575 0.301 0.521
F 0.305 0.933 0.664
F 0.481 0.715 0.440
F 0.214 0.511 0.439
F 0.743 0.616 0.182
F 0.578 0.016 0.088
F 0.268 0.826 0.946
F 0.943 0.876 0.184
K has 7 F at 2.58–2.81 Å; Rb has 9 F at 2.76–3.07 Å; Ag has 2 or 4 F at 2.61–3.57 Å (uncounted ones from 3.34); Sn has 4 F at 1.98–2.33 Å; Ag–Sn contacts of 2.65 Å.
By those neighbours, the K polyhedra share edges with one another and form chains; the Rb polyhedra share edges with one another and form chains; the Ag polyhedra share corners with one another and form chains; the Sn polyhedra share corners with one another and form chains. All the bonds between cations and anions together form a three-dimensional network.

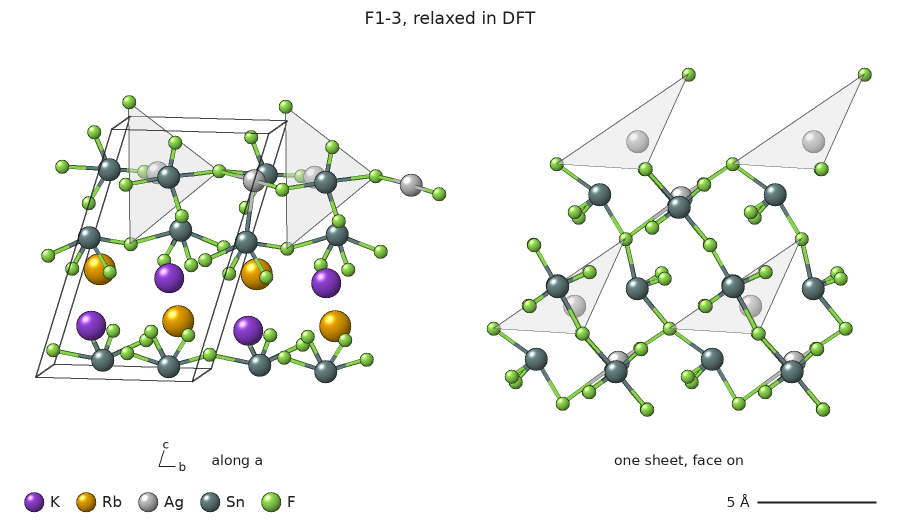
F1-3, relaxed in DFT, seen along a (left) and as one sheet, face on (right), with its conventional cell outlined. Polyhedra are drawn round Ag where four to nine neighbours enclose it, and the bonds of K and Rb are left out.

Volume 18.25 Å³/atom. Energy +0.5 meV/atom above DFT's lowest, where the learned potential had +0.4 above its own lowest of these.
On the final k-mesh, 4×4×2, the largest force is 0.030 eV/Å.
The gap is 2.65 eV, and the smallest direct one 2.85 eV.
The valence top lies at k = (-0.250, 0.250, 0.500) in the calculated cell's axes, and is, by the weights at the k-mesh's own edge, 29% Sn s, 27% Ag d, 27% F p and 12% Sn p. Its inverse masses along x, y and z are 0.47, 0.64 and 0.05 per electron mass.
The conduction bottom lies at Γ, and is, by the weights at the k-mesh's own edge, 33% Sn s, 22% F p, 15% Ag s, 8% Sn p and 7% F s. Its inverse masses along x, y and z are 1.77, 1.96 and 0.43 per electron mass.
The relaxation and the bands in r²SCAN+rVV10 took 10535 s on 16 CPU cores (Intel(R) Xeon(R) Processor).
In our DFT code, on that code's own k-mesh, r²SCAN without rVV10 gives a gap of 2.72 eV and the hybrid with 33.3% exact exchange 4.85 eV. That share is 1/ε∞, with ε∞ = 3.00 from r²SCAN's linear response for F1-1, since this one's own ε∞ wasn't calculated. Adding the shift gives 4.79 eV.
The bands nearest the valence top, in eV from it:
Γ: -2.98 -2.90 -2.51 -1.37 -1.00 -0.72 -0.64 -0.20 2.65 3.57 3.77 4.17 4.43 4.60 4.70 5.18
X: -2.95 -2.89 -2.50 -1.53 -1.00 -0.72 -0.64 -0.14 2.71 3.57 3.96 4.15 4.43 4.60 4.70 5.18
Y: -2.91 -2.81 -2.36 -1.67 -1.22 -0.83 -0.80 -0.04 3.04 3.63 3.97 4.23 4.44 4.55 4.87 5.17
Z: -2.90 -2.80 -2.40 -1.59 -1.24 -0.86 -0.83 -0.05 3.12 3.56 4.12 4.17 4.34 4.58 4.87 5.11
R: -2.91 -2.85 -2.16 -1.74 -1.32 -1.05 -0.68 -0.25 3.51 3.58 3.87 3.98 4.22 4.46 4.77 5.34
T: -2.91 -2.86 -2.16 -1.74 -1.32 -1.05 -0.69 -0.25 3.50 3.57 3.90 3.95 4.23 4.46 4.76 5.34
U: -2.90 -2.80 -2.40 -1.59 -1.24 -0.86 -0.83 -0.05 3.12 3.56 4.14 4.17 4.31 4.57 4.88 5.10
V: -2.91 -2.82 -2.35 -1.65 -1.27 -0.88 -0.80 -0.03 3.07 3.73 3.96 4.23 4.48 4.61 4.87 5.15
0.5 of the way from Γ to X: -2.97 -2.89 -2.50 -1.45 -1.00 -0.72 -0.64 -0.17 2.68 3.57 3.85 4.17 4.43 4.60 4.70 5.19
0.5 of the way from Y to Γ: -2.91 -2.86 -2.48 -1.31 -1.27 -0.77 -0.76 -0.11 2.87 3.74 3.93 4.07 4.23 4.47 4.84 5.15
0.5 of the way from Γ to Z: -2.91 -2.85 -2.49 -1.32 -1.22 -0.79 -0.78 -0.12 2.90 3.71 3.89 4.15 4.28 4.38 4.85 5.15
0.5 of the way from R to Γ: -2.92 -2.88 -2.47 -1.35 -1.28 -0.85 -0.70 -0.22 3.05 3.76 3.82 3.97 4.20 4.42 4.78 5.25
0.5 of the way from Γ to T: -2.92 -2.88 -2.47 -1.35 -1.28 -0.85 -0.70 -0.22 3.05 3.76 3.82 3.97 4.20 4.42 4.77 5.25
0.5 of the way from U to Γ: -2.91 -2.85 -2.49 -1.32 -1.22 -0.80 -0.78 -0.12 2.90 3.71 3.90 4.15 4.29 4.36 4.85 5.14
0.5 of the way from Γ to V: -2.91 -2.85 -2.48 -1.36 -1.26 -0.78 -0.76 -0.10 2.90 3.75 3.97 4.07 4.25 4.47 4.84 5.13
The density of states per eV and atom, smeared by 0.1 eV, against the energy in eV from the valence top. An orbital's share counts only what lies in the atoms' spheres. Energies with no states are left out. Columns: total, F p, K d, Rb d, Ag d, Sn s, Sn p.
-8.0: 0.33 0.14 0.00 0.00 0.00 0.07 0.00
-7.8: 0.39 0.17 0.00 0.00 0.00 0.08 0.01
-7.6: 0.17 0.08 0.00 0.00 0.00 0.04 0.00
-7.4: 0.19 0.08 0.00 0.00 0.00 0.04 0.00
-7.2: 0.27 0.12 0.00 0.00 0.00 0.05 0.01
-7.0: 0.21 0.09 0.00 0.00 0.00 0.04 0.00
-6.8: 0.15 0.06 0.00 0.00 0.00 0.03 0.00
-6.6: 0.08 0.03 0.00 0.00 0.00 0.02 0.00
-6.4: 0.05 0.03 0.00 0.00 0.00 0.00 0.01
-6.2: 0.04 0.03 0.00 0.00 0.00 0.00 0.00
-6.0: 0.12 0.08 0.00 0.00 0.00 0.00 0.01
-5.8: 0.20 0.12 0.00 0.00 0.00 0.01 0.02
-5.6: 0.30 0.18 0.00 0.00 0.00 0.01 0.03
-5.4: 0.39 0.25 0.00 0.00 0.01 0.00 0.03
-5.2: 0.85 0.53 0.00 0.00 0.02 0.00 0.07
-5.0: 1.06 0.68 0.00 0.00 0.03 0.00 0.08
-4.8: 1.11 0.74 0.00 0.00 0.03 0.00 0.07
-4.6: 1.02 0.67 0.00 0.00 0.06 0.01 0.04
-4.4: 1.29 0.85 0.00 0.00 0.09 0.01 0.04
-4.2: 1.36 0.90 0.00 0.00 0.12 0.00 0.03
-4.0: 1.90 1.18 0.00 0.00 0.29 0.00 0.02
-3.8: 2.55 1.51 0.00 0.00 0.50 0.00 0.02
-3.6: 2.57 1.75 0.00 0.00 0.30 0.00 0.01
-3.4: 1.83 1.35 0.00 0.00 0.14 0.00 0.01
-3.2: 1.24 0.80 0.00 0.00 0.24 0.00 0.00
-3.0: 1.03 0.48 0.00 0.00 0.38 0.00 0.00
-2.8: 0.42 0.14 0.00 0.00 0.20 0.00 0.01
-2.6: 0.08 0.02 0.00 0.00 0.05 0.00 0.00
-2.4: 0.19 0.04 0.00 0.00 0.10 0.00 0.01
-2.2: 0.07 0.02 0.00 0.00 0.03 0.00 0.00
-2.0: 0.01 0.00 0.00 0.00 0.00 0.00 0.00
-1.8: 0.03 0.01 0.00 0.00 0.01 0.00 0.00
-1.6: 0.12 0.03 0.00 0.00 0.02 0.01 0.01
-1.4: 0.24 0.08 0.00 0.00 0.02 0.03 0.02
-1.2: 0.31 0.09 0.00 0.00 0.03 0.04 0.03
-1.0: 0.16 0.04 0.00 0.00 0.03 0.02 0.01
-0.8: 0.36 0.10 0.00 0.00 0.05 0.05 0.04
-0.6: 0.11 0.03 0.00 0.00 0.01 0.02 0.01
-0.4: 0.02 0.00 0.00 0.00 0.00 0.00 0.00
-0.2: 0.16 0.03 0.00 0.00 0.03 0.03 0.01
0.0: 0.15 0.03 0.00 0.00 0.03 0.03 0.01
0.2: 0.01 0.00 0.00 0.00 0.00 0.00 0.00
2.6: 0.01 0.00 0.00 0.00 0.00 0.00 0.00
2.8: 0.05 0.01 0.00 0.00 0.00 0.01 0.00
3.0: 0.10 0.01 0.00 0.00 0.00 0.01 0.01
3.2: 0.10 0.01 0.00 0.00 0.00 0.02 0.01
3.4: 0.08 0.01 0.00 0.00 0.00 0.01 0.01
3.6: 0.17 0.02 0.00 0.00 0.00 0.02 0.02
3.8: 0.32 0.04 0.00 0.00 0.01 0.02 0.05
4.0: 0.38 0.05 0.00 0.00 0.01 0.03 0.06
4.2: 0.34 0.04 0.00 0.00 0.01 0.02 0.06
4.4: 0.30 0.04 0.00 0.00 0.01 0.02 0.05
4.6: 0.17 0.02 0.00 0.00 0.00 0.01 0.03
4.8: 0.23 0.03 0.00 0.00 0.00 0.02 0.05
5.0: 0.14 0.02 0.00 0.00 0.00 0.01 0.03
5.2: 0.23 0.02 0.00 0.00 0.01 0.00 0.07
5.4: 0.13 0.01 0.00 0.00 0.00 0.00 0.03
5.6: 0.07 0.01 0.00 0.00 0.00 0.00 0.02
5.8: 0.20 0.02 0.00 0.00 0.00 0.01 0.06
6.0: 0.26 0.03 0.00 0.00 0.00 0.01 0.07
6.2: 0.31 0.03 0.00 0.00 0.00 0.01 0.09
6.4: 0.33 0.03 0.00 0.00 0.00 0.01 0.11
6.6: 0.34 0.03 0.00 0.00 0.00 0.01 0.12
6.8: 0.32 0.03 0.00 0.00 0.00 0.01 0.10
7.0: 0.36 0.04 0.00 0.00 0.00 0.01 0.11
7.2: 0.28 0.04 0.00 0.00 0.00 0.01 0.08
7.4: 0.25 0.03 0.00 0.00 0.00 0.01 0.07
7.6: 0.23 0.03 0.00 0.00 0.00 0.01 0.06
7.8: 0.32 0.03 0.01 0.02 0.00 0.01 0.06
8.0: 0.49 0.04 0.03 0.05 0.00 0.01 0.05
8.2: 0.53 0.05 0.04 0.05 0.00 0.01 0.05
8.4: 0.43 0.04 0.03 0.03 0.00 0.01 0.04
8.6: 0.21 0.02 0.01 0.01 0.00 0.01 0.02
8.8: 0.30 0.02 0.02 0.01 0.00 0.01 0.03
9.0: 0.35 0.03 0.02 0.02 0.00 0.01 0.05
9.2: 0.39 0.03 0.02 0.02 0.00 0.01 0.06
9.4: 0.47 0.03 0.05 0.04 0.00 0.01 0.05
9.6: 0.51 0.03 0.06 0.05 0.00 0.01 0.05
9.8: 0.62 0.04 0.10 0.07 0.00 0.01 0.05
10.0: 0.58 0.03 0.10 0.06 0.00 0.01 0.05

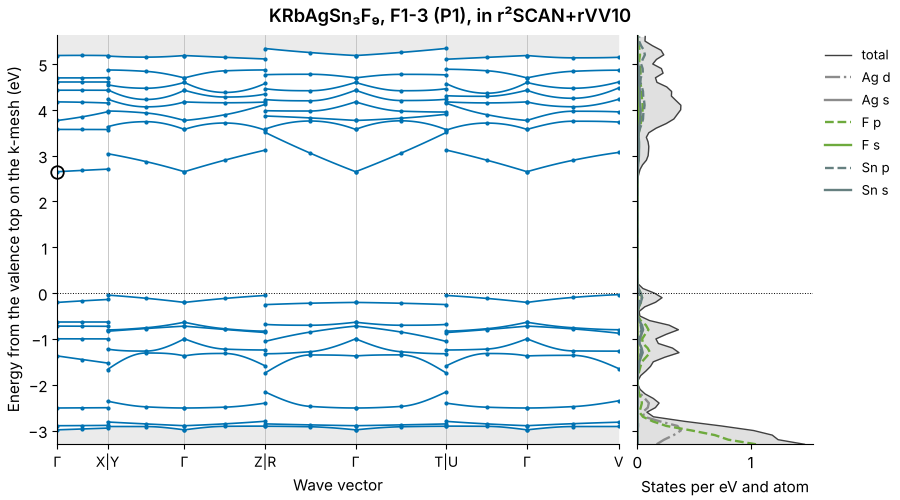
Bands and density of states of F1-3, in its cell of 30 atoms. The gap is 2.65 eV and indirect. The valence top lies at k = (-0.25, 0.25, 0.50) in the calculated cell's axes with most weight on Sn s, and the conduction bottom at Γ with most on Sn s. Dots are calculated levels and lines join them in order of energy; only 16 bands round the valence top were kept, and any others lie in the grey areas. A ring marks the conduction bottom.

F1-4, an ordering of polymorph F1, has 30 atoms in the cell that was calculated.
Its relaxation, from the learned potential's structure, with the volume in Å³/atom, the pressure in GPa, the largest force in eV/Å and the energy in meV/atom above the last step's:
18.314 +1.01 0.569 +2.11
18.683 +0.39 0.559 +2.81
18.333 +0.01 0.068 +0.44
18.340 -0.15 0.126 +0.58
18.311 -0.10 0.082 +0.18
18.220 +0.14 0.152 +0.57
18.271 +0.10 0.051 +0.16
18.296 0.00 0.041 +0.09
18.340 -0.17 0.156 +0.23
18.306 -0.05 0.159 +0.01
18.308 -0.13 0.151 +0.73
18.279 +0.03 0.026 0.00
Relaxed:
P1; a 7.439, b 7.464, c 11.252, α 82.5, β 70.8, γ 68.4
K 0.534 0.351 0.606
K 0.944 0.349 0.788
Rb 0.445 0.853 0.801
Rb 0.049 0.853 0.588
Ag 0.739 0.791 0.195
Ag 0.113 0.454 0.196
Sn 0.217 0.775 0.195
Sn 0.375 0.337 0.959
Sn 0.615 0.861 0.438
Sn 0.799 0.346 0.196
Sn 0.864 0.858 0.951
Sn 0.136 0.345 0.434
F 0.544 0.586 0.157
F 0.321 0.085 0.505
F 0.274 0.865 0.332
F 0.661 0.988 0.565
F 0.466 0.715 0.570
F 0.291 0.260 0.827
F 0.633 0.084 0.886
F 0.337 0.932 0.058
F 0.559 0.453 0.827
F 0.955 0.047 0.235
F 0.879 0.636 0.476
F 0.579 0.301 0.342
F 0.186 0.453 0.569
F 0.920 0.262 0.565
F 0.839 0.715 0.822
F 0.160 0.630 0.914
F 0.782 0.238 0.049
F 0.036 0.982 0.820
K has 7 F at 2.57–2.94 Å; Rb has 9 F at 2.77–3.02 Å; Ag has 2 or 4 F at 2.62–3.57 Å (uncounted ones from 3.16); Sn has 4 F at 1.98–2.29 Å; Ag–Sn contacts of 2.63–2.64 Å.
By those neighbours, the K polyhedra share edges with one another and form chains; the Rb polyhedra share edges with one another and form chains; the Ag polyhedra share corners with one another and form chains; the Sn polyhedra share corners with one another and form chains. All the bonds between cations and anions together form a three-dimensional network.

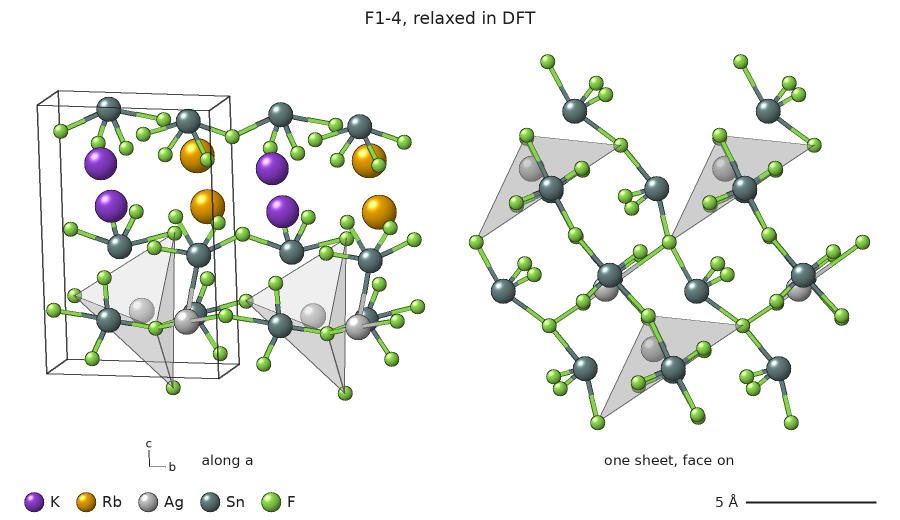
F1-4, relaxed in DFT, seen along a (left) and as one sheet, face on (right), with its conventional cell outlined. Polyhedra are drawn round Ag where four to nine neighbours enclose it, and the bonds of K and Rb are left out.

Volume 18.28 Å³/atom. Energy +0.8 meV/atom above DFT's lowest, where the learned potential had +0.7 above its own lowest of these.
On the final k-mesh, 4×4×2, the largest force is 0.030 eV/Å.
The gap is 2.60 eV, and the smallest direct one 2.78 eV.
The valence top lies at k = (-0.250, 0.250, 0.500) in the calculated cell's axes, and is, by the weights at the k-mesh's own edge, 29% Sn s, 27% F p, 26% Ag d and 13% Sn p. Its inverse masses along x, y and z are 0.48, 0.60 and 0.05 per electron mass.
The conduction bottom lies at Γ, and is, by the weights at the k-mesh's own edge, 33% Sn s, 22% F p, 15% Ag s, 8% Sn p and 7% F s. Its inverse masses along x, y and z are 1.75, 2.05 and 0.42 per electron mass.
The relaxation and the bands in r²SCAN+rVV10 took 10773 s on 16 CPU cores (AMD EPYC).
In our DFT code, on that code's own k-mesh, r²SCAN without rVV10 gives a gap of 2.67 eV and the hybrid with 33.3% exact exchange 4.80 eV. That share is 1/ε∞, with ε∞ = 3.00 from r²SCAN's linear response for F1-1, since this one's own ε∞ wasn't calculated. Adding the shift gives 4.72 eV.
The bands nearest the valence top, in eV from it:
Γ: -3.01 -2.90 -2.53 -1.35 -1.00 -0.71 -0.65 -0.19 2.60 3.57 3.78 4.13 4.39 4.63 4.67 5.28
X: -2.97 -2.89 -2.52 -1.50 -1.00 -0.71 -0.65 -0.12 2.66 3.57 3.97 4.11 4.38 4.64 4.68 5.24
Y: -2.91 -2.81 -2.42 -1.59 -1.17 -0.86 -0.83 -0.06 3.09 3.49 4.10 4.14 4.40 4.57 4.89 5.13
Z: -2.92 -2.83 -2.36 -1.65 -1.19 -0.87 -0.81 -0.04 3.00 3.67 3.96 4.16 4.54 4.63 4.92 5.23
R: -2.92 -2.87 -2.17 -1.75 -1.27 -1.07 -0.68 -0.25 3.49 3.58 3.85 3.96 4.29 4.49 4.77 5.39
T: -2.92 -2.87 -2.17 -1.75 -1.27 -1.07 -0.68 -0.25 3.51 3.59 3.80 3.98 4.28 4.49 4.78 5.38
U: -2.92 -2.84 -2.36 -1.65 -1.19 -0.86 -0.82 -0.04 3.01 3.65 3.97 4.17 4.51 4.65 4.93 5.23
V: -2.92 -2.81 -2.41 -1.57 -1.22 -0.89 -0.84 -0.05 3.12 3.58 4.09 4.14 4.41 4.64 4.92 5.10
0.5 of the way from Γ to X: -2.99 -2.90 -2.53 -1.43 -1.00 -0.71 -0.65 -0.15 2.63 3.57 3.86 4.13 4.38 4.64 4.67 5.27
0.5 of the way from Y to Γ: -2.93 -2.87 -2.51 -1.27 -1.23 -0.82 -0.75 -0.12 2.86 3.67 3.88 4.14 4.30 4.38 4.87 5.18
0.5 of the way from Γ to Z: -2.93 -2.86 -2.50 -1.30 -1.25 -0.80 -0.75 -0.10 2.83 3.71 3.95 4.04 4.28 4.48 4.86 5.22
0.5 of the way from R to Γ: -2.94 -2.88 -2.49 -1.31 -1.27 -0.89 -0.68 -0.21 3.02 3.71 3.81 4.00 4.19 4.48 4.78 5.31
0.5 of the way from Γ to T: -2.94 -2.88 -2.49 -1.32 -1.27 -0.89 -0.68 -0.21 3.02 3.72 3.81 4.00 4.18 4.47 4.79 5.31
0.5 of the way from U to Γ: -2.93 -2.86 -2.50 -1.30 -1.25 -0.79 -0.75 -0.10 2.83 3.71 3.94 4.04 4.29 4.48 4.86 5.22
0.5 of the way from Γ to V: -2.92 -2.86 -2.50 -1.32 -1.22 -0.82 -0.76 -0.10 2.89 3.67 3.91 4.16 4.32 4.37 4.87 5.18
The density of states per eV and atom, smeared by 0.1 eV, against the energy in eV from the valence top. An orbital's share counts only what lies in the atoms' spheres. Energies with no states are left out. Columns: total, F p, K d, Rb d, Ag d, Sn s, Sn p.
-8.0: 0.41 0.17 0.00 0.00 0.00 0.09 0.00
-7.8: 0.35 0.15 0.00 0.00 0.00 0.08 0.01
-7.6: 0.18 0.08 0.00 0.00 0.00 0.04 0.00
-7.4: 0.17 0.08 0.00 0.00 0.00 0.04 0.00
-7.2: 0.29 0.13 0.00 0.00 0.00 0.06 0.01
-7.0: 0.21 0.09 0.00 0.00 0.00 0.04 0.00
-6.8: 0.16 0.07 0.00 0.00 0.00 0.04 0.00
-6.6: 0.07 0.03 0.00 0.00 0.00 0.01 0.00
-6.4: 0.01 0.01 0.00 0.00 0.00 0.00 0.00
-6.2: 0.08 0.06 0.00 0.00 0.00 0.00 0.01
-6.0: 0.14 0.09 0.00 0.00 0.00 0.00 0.02
-5.8: 0.17 0.11 0.00 0.00 0.00 0.00 0.02
-5.6: 0.33 0.20 0.00 0.00 0.00 0.01 0.03
-5.4: 0.36 0.23 0.00 0.00 0.01 0.00 0.03
-5.2: 0.84 0.53 0.00 0.00 0.02 0.00 0.07
-5.0: 1.04 0.67 0.00 0.00 0.03 0.01 0.08
-4.8: 1.15 0.76 0.00 0.00 0.04 0.00 0.07
-4.6: 1.02 0.67 0.00 0.00 0.06 0.00 0.04
-4.4: 1.33 0.89 0.00 0.00 0.09 0.01 0.04
-4.2: 1.31 0.87 0.00 0.00 0.12 0.00 0.03
-4.0: 1.87 1.18 0.00 0.00 0.27 0.00 0.02
-3.8: 2.55 1.51 0.00 0.00 0.51 0.00 0.02
-3.6: 2.59 1.75 0.00 0.00 0.34 0.00 0.01
-3.4: 1.88 1.37 0.00 0.00 0.17 0.00 0.01
-3.2: 1.34 0.89 0.00 0.00 0.23 0.00 0.00
-3.0: 0.90 0.38 0.00 0.00 0.37 0.00 0.00
-2.8: 0.37 0.11 0.00 0.00 0.19 0.00 0.00
-2.6: 0.09 0.02 0.00 0.00 0.05 0.00 0.00
-2.4: 0.19 0.04 0.00 0.00 0.09 0.00 0.01
-2.2: 0.06 0.02 0.00 0.00 0.02 0.00 0.00
-2.0: 0.01 0.00 0.00 0.00 0.00 0.00 0.00
-1.8: 0.03 0.01 0.00 0.00 0.01 0.00 0.00
-1.6: 0.11 0.03 0.00 0.00 0.02 0.01 0.01
-1.4: 0.20 0.06 0.00 0.00 0.02 0.03 0.02
-1.2: 0.36 0.11 0.00 0.00 0.04 0.04 0.03
-1.0: 0.18 0.05 0.00 0.00 0.03 0.02 0.01
-0.8: 0.34 0.09 0.00 0.00 0.04 0.05 0.04
-0.6: 0.11 0.03 0.00 0.00 0.01 0.02 0.01
-0.4: 0.01 0.00 0.00 0.00 0.00 0.00 0.00
-0.2: 0.16 0.03 0.00 0.00 0.03 0.03 0.01
0.0: 0.15 0.03 0.00 0.00 0.03 0.03 0.01
0.2: 0.01 0.00 0.00 0.00 0.00 0.00 0.00
2.6: 0.02 0.00 0.00 0.00 0.00 0.00 0.00
2.8: 0.06 0.01 0.00 0.00 0.00 0.01 0.00
3.0: 0.09 0.01 0.00 0.00 0.00 0.01 0.01
3.2: 0.10 0.01 0.00 0.00 0.00 0.02 0.01
3.4: 0.08 0.01 0.00 0.00 0.00 0.01 0.01
3.6: 0.20 0.02 0.00 0.00 0.00 0.02 0.03
3.8: 0.30 0.04 0.00 0.00 0.01 0.02 0.05
4.0: 0.37 0.04 0.00 0.00 0.01 0.03 0.06
4.2: 0.30 0.04 0.00 0.00 0.01 0.02 0.05
4.4: 0.29 0.04 0.00 0.00 0.01 0.02 0.05
4.6: 0.21 0.03 0.00 0.00 0.00 0.02 0.03
4.8: 0.20 0.03 0.00 0.00 0.00 0.01 0.04
5.0: 0.15 0.02 0.00 0.00 0.00 0.01 0.03
5.2: 0.21 0.02 0.00 0.00 0.00 0.00 0.06
5.4: 0.18 0.02 0.00 0.00 0.01 0.00 0.05
5.6: 0.06 0.01 0.00 0.00 0.00 0.00 0.02
5.8: 0.20 0.02 0.00 0.00 0.00 0.01 0.05
6.0: 0.27 0.03 0.00 0.00 0.00 0.01 0.07
6.2: 0.30 0.03 0.00 0.00 0.00 0.01 0.09
6.4: 0.35 0.03 0.00 0.00 0.00 0.01 0.11
6.6: 0.36 0.04 0.00 0.00 0.00 0.01 0.12
6.8: 0.31 0.03 0.00 0.00 0.00 0.01 0.10
7.0: 0.32 0.04 0.00 0.00 0.00 0.01 0.10
7.2: 0.32 0.04 0.00 0.00 0.00 0.01 0.09
7.4: 0.25 0.03 0.00 0.00 0.00 0.01 0.07
7.6: 0.24 0.03 0.00 0.01 0.00 0.01 0.06
7.8: 0.35 0.04 0.01 0.02 0.00 0.01 0.06
8.0: 0.55 0.05 0.04 0.05 0.00 0.01 0.05
8.2: 0.52 0.05 0.04 0.04 0.00 0.01 0.05
8.4: 0.37 0.04 0.03 0.02 0.00 0.01 0.04
8.6: 0.18 0.02 0.01 0.01 0.00 0.01 0.02
8.8: 0.29 0.02 0.02 0.01 0.00 0.01 0.03
9.0: 0.37 0.03 0.02 0.02 0.00 0.01 0.05
9.2: 0.42 0.03 0.03 0.03 0.00 0.01 0.06
9.4: 0.49 0.03 0.05 0.05 0.00 0.01 0.05
9.6: 0.52 0.03 0.07 0.05 0.00 0.01 0.05
9.8: 0.62 0.04 0.11 0.07 0.00 0.01 0.05
10.0: 0.57 0.03 0.11 0.06 0.00 0.01 0.05

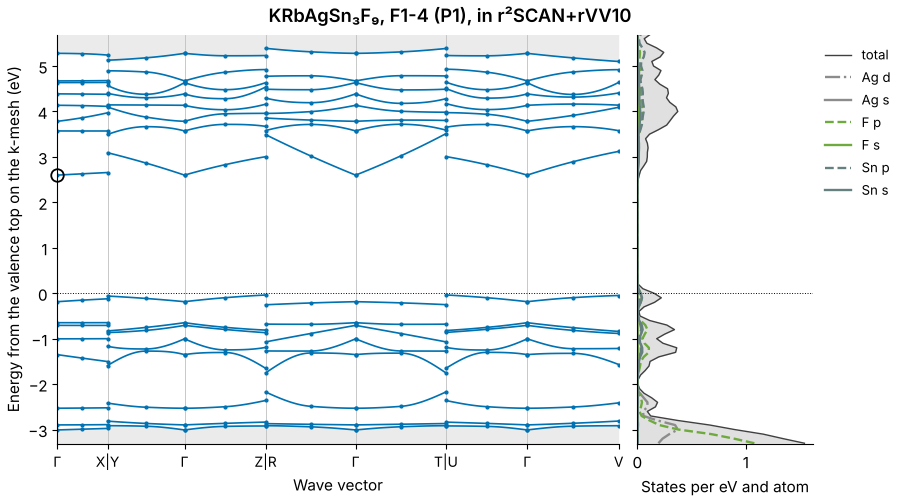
Bands and density of states of F1-4, in its cell of 30 atoms. The gap is 2.60 eV and indirect. The valence top lies at k = (-0.25, 0.25, 0.50) in the calculated cell's axes with most weight on Sn s, and the conduction bottom at Γ with most on Sn s. Dots are calculated levels and lines join them in order of energy; only 16 bands round the valence top were kept, and any others lie in the grey areas. A ring marks the conduction bottom.

F1-5, an ordering of polymorph F1, has 30 atoms in the cell that was calculated.
Its relaxation, from the learned potential's structure, with the volume in Å³/atom, the pressure in GPa, the largest force in eV/Å and the energy in meV/atom above the last step's:
18.321 +1.02 0.582 +1.88
18.690 +0.47 0.569 +2.55
18.418 -0.15 0.050 +0.23
18.336 -0.20 0.132 +0.36
18.300 +0.06 0.026 0.00
Relaxed:
P1; a 7.435, b 7.437, c 11.245, α 83.4, β 70.7, γ 69.3
K 0.538 0.347 0.596
K 0.045 0.850 0.590
Rb 0.440 0.851 0.798
Rb 0.941 0.350 0.789
Ag 0.771 0.813 0.194
Ag 0.124 0.463 0.195
Sn 0.226 0.783 0.199
Sn 0.370 0.340 0.956
Sn 0.612 0.853 0.442
Sn 0.804 0.359 0.199
Sn 0.858 0.858 0.948
Sn 0.137 0.335 0.432
F 0.539 0.604 0.185
F 0.334 0.097 0.507
F 0.244 0.894 0.346
F 0.676 0.968 0.568
F 0.437 0.724 0.569
F 0.309 0.239 0.822
F 0.642 0.099 0.888
F 0.368 0.919 0.058
F 0.541 0.465 0.822
F 0.974 0.054 0.213
F 0.847 0.603 0.483
F 0.599 0.293 0.345
F 0.178 0.471 0.561
F 0.935 0.231 0.559
F 0.820 0.734 0.814
F 0.134 0.606 0.908
F 0.764 0.266 0.054
F 0.045 0.964 0.813
K has 7 or 8 F at 2.65–3.16 Å (uncounted ones from 3.18); Rb has 7 or 8 F at 2.69–3.18 Å (uncounted ones from 3.24); Ag has 0 or 2 F at 2.73–2.78 Å; Sn has 4 F at 1.98–2.31 Å; Ag–Sn contacts of 2.64 Å.
By those neighbours, the K polyhedra share edges with one another and form chains; the Rb polyhedra share edges with one another and form chains; no two Ag share an anion; the Sn polyhedra share corners with one another and form chains. All the bonds between cations and anions together form isolated groups and a three-dimensional network.

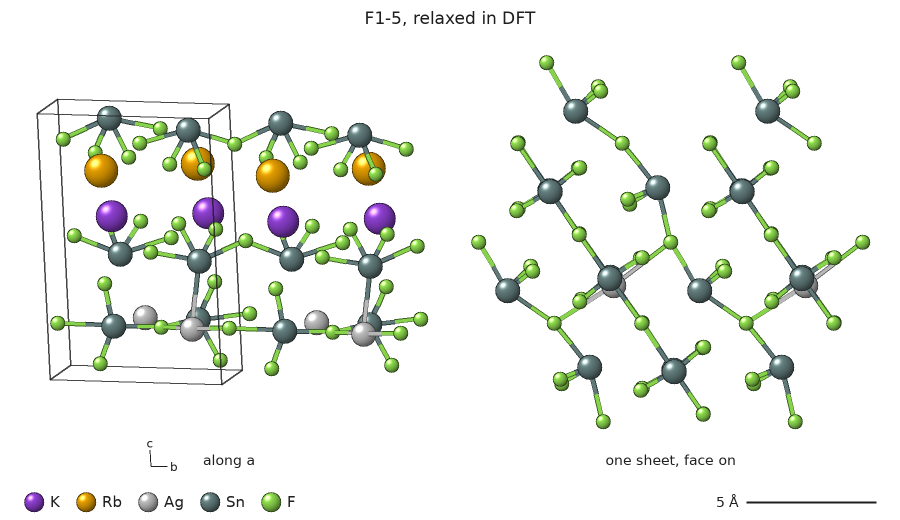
F1-5, relaxed in DFT, seen along a (left) and as one sheet, face on (right), with its conventional cell outlined. The bonds of K and Rb are left out.

Volume 18.30 Å³/atom. Energy +3.4 meV/atom above DFT's lowest, where the learned potential had +3.0 above its own lowest of these.
On the final k-mesh, 4×4×2, the largest force is 0.029 eV/Å.
The gap is 2.66 eV, and the smallest direct one 2.86 eV.
The valence top lies at k = (-0.250, 0.250, 0.500) in the calculated cell's axes, and is, by the weights at the k-mesh's own edge, 29% Sn s, 27% Ag d, 27% F p and 12% Sn p. Its inverse masses along x, y and z are 0.50, 0.64 and 0.05 per electron mass.
The conduction bottom lies at Γ, and is, by the weights at the k-mesh's own edge, 33% Sn s, 22% F p, 15% Ag s, 8% Sn p and 7% F s. Its inverse masses along x, y and z are 1.77, 1.87 and 0.42 per electron mass.
The relaxation and the bands in r²SCAN+rVV10 took 11220 s on 16 CPU cores (Intel(R) Xeon(R) Processor).
In our DFT code, on that code's own k-mesh, r²SCAN without rVV10 gives a gap of 2.72 eV and the hybrid with 33.3% exact exchange 4.86 eV. That share is 1/ε∞, with ε∞ = 3.00 from r²SCAN's linear response for F1-1, since this one's own ε∞ wasn't calculated. Adding the shift gives 4.79 eV.
The bands nearest the valence top, in eV from it:
Γ: -3.00 -2.90 -2.51 -1.41 -0.98 -0.77 -0.63 -0.22 2.66 3.56 3.77 4.20 4.37 4.50 4.69 5.20
X: -2.96 -2.90 -2.51 -1.57 -0.98 -0.77 -0.63 -0.15 2.71 3.56 3.96 4.18 4.36 4.50 4.69 5.19
Y: -2.90 -2.83 -2.40 -1.62 -1.26 -0.88 -0.81 -0.05 3.08 3.54 4.06 4.19 4.31 4.53 4.83 5.17
Z: -2.91 -2.83 -2.38 -1.62 -1.28 -0.90 -0.80 -0.04 3.09 3.61 4.02 4.21 4.35 4.57 4.80 5.16
R: -2.90 -2.89 -2.16 -1.74 -1.37 -1.04 -0.74 -0.26 3.52 3.63 3.81 3.91 4.17 4.48 4.71 5.36
T: -2.90 -2.89 -2.16 -1.74 -1.37 -1.04 -0.74 -0.26 3.52 3.62 3.83 3.91 4.17 4.48 4.71 5.36
U: -2.91 -2.83 -2.38 -1.62 -1.28 -0.90 -0.80 -0.04 3.09 3.61 4.04 4.19 4.35 4.57 4.80 5.16
V: -2.90 -2.83 -2.39 -1.60 -1.31 -0.93 -0.80 -0.04 3.11 3.64 4.03 4.20 4.32 4.62 4.85 5.13
0.5 of the way from Γ to X: -2.98 -2.90 -2.51 -1.49 -0.98 -0.77 -0.63 -0.18 2.69 3.56 3.85 4.20 4.36 4.50 4.69 5.20
0.5 of the way from Y to Γ: -2.90 -2.88 -2.50 -1.34 -1.24 -0.82 -0.76 -0.12 2.89 3.75 3.86 4.13 4.25 4.32 4.81 5.17
0.5 of the way from Γ to Z: -2.90 -2.88 -2.49 -1.36 -1.24 -0.83 -0.76 -0.12 2.89 3.75 3.88 4.15 4.25 4.34 4.79 5.18
0.5 of the way from R to Γ: -2.92 -2.90 -2.48 -1.39 -1.28 -0.83 -0.75 -0.23 3.05 3.75 3.85 4.03 4.11 4.33 4.75 5.26
0.5 of the way from Γ to T: -2.92 -2.90 -2.48 -1.39 -1.28 -0.83 -0.75 -0.23 3.05 3.75 3.85 4.02 4.12 4.33 4.75 5.26
0.5 of the way from U to Γ: -2.90 -2.88 -2.49 -1.36 -1.24 -0.83 -0.76 -0.12 2.89 3.75 3.88 4.14 4.25 4.34 4.79 5.17
0.5 of the way from Γ to V: -2.90 -2.88 -2.49 -1.39 -1.23 -0.83 -0.76 -0.11 2.91 3.75 3.90 4.13 4.28 4.32 4.82 5.16
The density of states per eV and atom, smeared by 0.1 eV, against the energy in eV from the valence top. An orbital's share counts only what lies in the atoms' spheres. Energies with no states are left out. Columns: total, F p, K d, Rb d, Ag d, Sn s, Sn p.
-8.0: 0.34 0.14 0.00 0.00 0.00 0.08 0.00
-7.8: 0.40 0.17 0.00 0.00 0.00 0.08 0.01
-7.6: 0.17 0.07 0.00 0.00 0.00 0.03 0.00
-7.4: 0.18 0.08 0.00 0.00 0.00 0.04 0.00
-7.2: 0.27 0.12 0.00 0.00 0.00 0.05 0.01
-7.0: 0.20 0.09 0.00 0.00 0.00 0.04 0.00
-6.8: 0.15 0.06 0.00 0.00 0.00 0.03 0.00
-6.6: 0.09 0.04 0.00 0.00 0.00 0.02 0.00
-6.4: 0.04 0.03 0.00 0.00 0.00 0.00 0.00
-6.2: 0.06 0.04 0.00 0.00 0.00 0.00 0.01
-6.0: 0.11 0.07 0.00 0.00 0.00 0.00 0.01
-5.8: 0.18 0.11 0.00 0.00 0.00 0.00 0.02
-5.6: 0.29 0.18 0.00 0.00 0.00 0.01 0.03
-5.4: 0.34 0.21 0.00 0.00 0.01 0.00 0.03
-5.2: 0.89 0.56 0.00 0.00 0.02 0.00 0.07
-5.0: 1.02 0.66 0.00 0.00 0.03 0.00 0.08
-4.8: 1.11 0.73 0.00 0.00 0.03 0.00 0.07
-4.6: 1.11 0.72 0.00 0.00 0.07 0.01 0.05
-4.4: 1.26 0.83 0.00 0.00 0.09 0.01 0.04
-4.2: 1.37 0.90 0.00 0.00 0.12 0.00 0.03
-4.0: 1.91 1.17 0.00 0.00 0.30 0.00 0.02
-3.8: 2.53 1.49 0.00 0.00 0.51 0.00 0.01
-3.6: 2.63 1.82 0.00 0.00 0.28 0.00 0.01
-3.4: 1.76 1.33 0.00 0.00 0.10 0.00 0.01
-3.2: 1.25 0.75 0.00 0.00 0.29 0.00 0.00
-3.0: 1.04 0.52 0.00 0.00 0.36 0.00 0.00
-2.8: 0.41 0.14 0.00 0.00 0.19 0.00 0.00
-2.6: 0.08 0.02 0.00 0.00 0.05 0.00 0.00
-2.4: 0.19 0.04 0.00 0.00 0.10 0.00 0.01
-2.2: 0.06 0.02 0.00 0.00 0.03 0.00 0.00
-2.0: 0.01 0.00 0.00 0.00 0.00 0.00 0.00
-1.8: 0.03 0.01 0.00 0.00 0.00 0.00 0.00
-1.6: 0.14 0.03 0.00 0.00 0.02 0.02 0.01
-1.4: 0.27 0.09 0.00 0.00 0.02 0.04 0.03
-1.2: 0.26 0.07 0.00 0.00 0.03 0.03 0.02
-1.0: 0.20 0.05 0.00 0.00 0.03 0.02 0.02
-0.8: 0.37 0.10 0.00 0.00 0.05 0.05 0.04
-0.6: 0.07 0.02 0.00 0.00 0.01 0.01 0.01
-0.4: 0.02 0.00 0.00 0.00 0.00 0.00 0.00
-0.2: 0.16 0.03 0.00 0.00 0.03 0.03 0.01
0.0: 0.15 0.03 0.00 0.00 0.03 0.03 0.01
0.2: 0.01 0.00 0.00 0.00 0.00 0.00 0.00
2.6: 0.01 0.00 0.00 0.00 0.00 0.00 0.00
2.8: 0.05 0.01 0.00 0.00 0.00 0.01 0.00
3.0: 0.10 0.01 0.00 0.00 0.00 0.01 0.01
3.2: 0.10 0.01 0.00 0.00 0.00 0.02 0.01
3.4: 0.07 0.01 0.00 0.00 0.00 0.01 0.01
3.6: 0.16 0.02 0.00 0.00 0.00 0.01 0.02
3.8: 0.35 0.04 0.00 0.00 0.01 0.03 0.06
4.0: 0.42 0.05 0.00 0.00 0.01 0.03 0.07
4.2: 0.36 0.05 0.00 0.00 0.01 0.02 0.06
4.4: 0.27 0.04 0.00 0.00 0.01 0.02 0.04
4.6: 0.16 0.02 0.00 0.00 0.00 0.01 0.02
4.8: 0.25 0.03 0.00 0.00 0.00 0.02 0.05
5.0: 0.07 0.01 0.00 0.00 0.00 0.00 0.02
5.2: 0.22 0.02 0.00 0.00 0.01 0.00 0.06
5.4: 0.16 0.02 0.00 0.00 0.01 0.00 0.04
5.6: 0.09 0.01 0.00 0.00 0.00 0.00 0.02
5.8: 0.19 0.02 0.00 0.00 0.00 0.01 0.05
6.0: 0.26 0.02 0.00 0.00 0.00 0.01 0.07
6.2: 0.34 0.03 0.00 0.00 0.00 0.01 0.10
6.4: 0.31 0.03 0.00 0.00 0.00 0.01 0.10
6.6: 0.34 0.03 0.00 0.00 0.00 0.01 0.11
6.8: 0.32 0.03 0.00 0.00 0.00 0.01 0.11
7.0: 0.39 0.05 0.00 0.00 0.00 0.01 0.12
7.2: 0.26 0.03 0.00 0.00 0.00 0.01 0.07
7.4: 0.24 0.03 0.00 0.00 0.00 0.01 0.07
7.6: 0.22 0.03 0.00 0.01 0.00 0.01 0.06
7.8: 0.30 0.03 0.01 0.02 0.00 0.01 0.06
8.0: 0.42 0.04 0.02 0.04 0.00 0.01 0.04
8.2: 0.59 0.05 0.05 0.05 0.00 0.01 0.05
8.4: 0.44 0.04 0.03 0.03 0.00 0.01 0.04
8.6: 0.27 0.03 0.02 0.02 0.00 0.01 0.03
8.8: 0.28 0.02 0.02 0.02 0.00 0.01 0.03
9.0: 0.34 0.03 0.02 0.02 0.00 0.01 0.05
9.2: 0.37 0.03 0.02 0.02 0.00 0.01 0.06
9.4: 0.47 0.03 0.05 0.04 0.00 0.01 0.05
9.6: 0.52 0.03 0.06 0.05 0.00 0.01 0.05
9.8: 0.61 0.04 0.10 0.07 0.00 0.01 0.05
10.0: 0.56 0.03 0.10 0.07 0.00 0.01 0.05

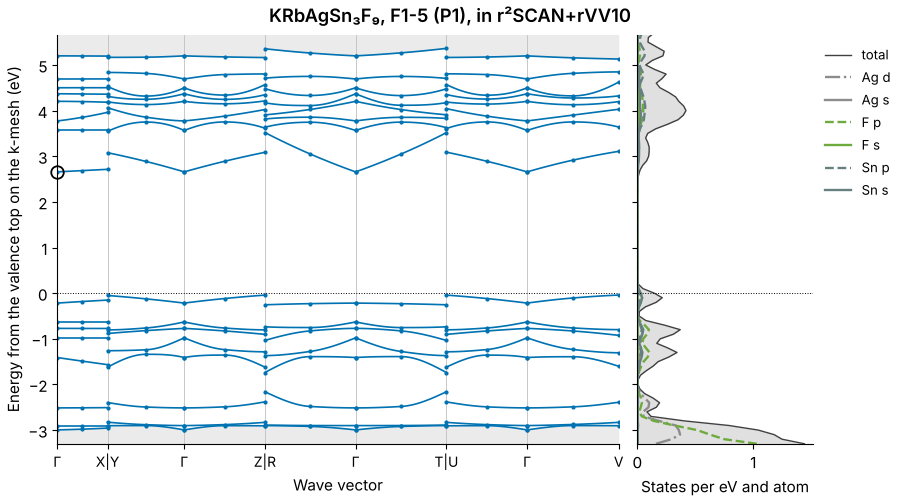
Bands and density of states of F1-5, in its cell of 30 atoms. The gap is 2.66 eV and indirect. The valence top lies at k = (-0.25, 0.25, 0.50) in the calculated cell's axes with most weight on Sn s, and the conduction bottom at Γ with most on Sn s. Dots are calculated levels and lines join them in order of energy; only 16 bands round the valence top were kept, and any others lie in the grey areas. A ring marks the conduction bottom.

F1-SQS, a special quasirandom structure of polymorph F1, has 30 atoms in the cell that was calculated.
Relaxed:
P1; a 7.314, b 7.324, c 11.291, α 85.6, β 72.6, γ 71.9
K 0.232 0.947 0.191
K 0.343 0.173 0.588
Rb 0.850 0.676 0.599
Rb 0.252 0.686 0.792
Ag 0.749 0.184 0.788
Ag 0.650 0.546 0.191
Sn 0.621 0.182 0.190
Sn 0.663 0.689 0.957
Sn 0.899 0.178 0.451
Sn 0.020 0.559 0.198
Sn 0.168 0.205 0.938
Sn 0.424 0.678 0.430
F 0.248 0.318 0.217
F 0.154 0.911 0.480
F 0.483 0.049 0.335
F 0.720 0.069 0.591
F 0.975 0.281 0.584
F 0.819 0.837 0.832
F 0.415 0.894 0.915
F 0.564 0.048 0.064
F 0.637 0.534 0.825
F 0.874 0.949 0.173
F 0.653 0.443 0.496
F 0.075 0.682 0.330
F 0.256 0.544 0.557
F 0.476 0.805 0.562
F 0.389 0.273 0.804
F 0.981 0.474 0.887
F 0.229 0.639 0.065
F 0.095 0.091 0.806
K has 7 or 8 F at 2.57–3.15 Å (uncounted ones from 3.18); Rb has 9 F at 2.72–3.15 Å; Ag has 0 or 6 F at 2.46–2.59 Å; Sn has 3 or 4 F at 1.99–2.40 Å.
By those neighbours, the K polyhedra share corners with one another and form isolated groups; the Rb polyhedra share edges with one another and form chains; no two Ag share an anion; the Sn polyhedra share corners with one another and form isolated groups and chains. All the bonds between cations and anions together form isolated groups and a three-dimensional network.
Volume 18.28 Å³/atom. Energy +42.1 meV/atom above DFT's lowest, where the learned potential had +41.1 above its own lowest of these.
On the final k-mesh, 4×4×2, the largest force is 0.019 eV/Å.
The gap is 3.34 eV, and the smallest direct one 3.48 eV.
The valence top lies at V_2, and is, by the weights at the k-mesh's own edge, 33% F p, 26% Sn s, 24% Ag d and 13% Sn p. Its inverse masses along x, y and z are 0.51, 0.55 and 0.26 per electron mass.
The conduction bottom lies at Γ, and is, by the weights at the k-mesh's own edge, 30% Sn s, 20% F p, 18% Ag s, 12% Sn p and 8% F s. Its inverse masses along x, y and z are 0.95, 1.20 and 0.79 per electron mass.
The relaxation and the bands in r²SCAN+rVV10 took 10636 s on 16 CPU cores (AMD EPYC).
In our DFT code, on that code's own k-mesh, r²SCAN without rVV10 gives a gap of 3.41 eV and the hybrid with 33.3% exact exchange 5.69 eV. That share is 1/ε∞, with ε∞ = 3.00 from r²SCAN's linear response for F1-1. Adding the shift gives 5.62 eV.
